# Field gradients at the nuclei: Y12ZnSn4, polymorph F2 (part 2 of 2)

Calculated with VASP (r²SCAN) and our DFT code (r²SCAN).

Y12ZnSn4 is treated as an alloy, with no charges.

## Y5Sn3, a competing phase

| Site | Atoms in the cell | Neighbours (within 1.2 times either atom's nearest, as they are or scaled by covalent radii, with no atom but hydrogen between; a cation among anions lists only those) |
| --- | --- | --- |
| Y1 | 6 | 5 Sn at 3.07–3.56 Å; 10 Y at 3.72–3.92 Å |
| Y2 | 4 | 6 Sn at 3.20 Å; 2 Y at 3.28 Å; 6 Y at 3.84 Å |
| Sn1 | 6 | 9 Y at 3.07–3.56 Å |

The main run is in r²SCAN, on a 6×6×6 mesh of k-points. Its settings, its last cycles and its gradients are:

```
ENCUT = 600
LASPH = True
EDIFF = 3.2e-06
ISMEAR = 0
SIGMA = 0.1
METAGGA = R2SCAN
LEFG = True

       N       E                     dE             d eps       ncg     rms          rms(c)
DAV:   9    -0.365537742983E+03    0.37576E-04   -0.14385E-04  8552   0.156E-01    0.867E-02
DAV:  10    -0.365537739672E+03    0.33109E-05   -0.40815E-05  6832   0.433E-02    0.496E-02
DAV:  11    -0.365537739506E+03    0.16628E-06   -0.36874E-06  4480   0.400E-02
   1 F= -.36553774E+03 E0= -.36551579E+03  d E =-.438935E-01

Electric field gradients (V/A^2)
---------------------------------------------------------------------
 ion       V_xx      V_yy      V_zz      V_xy      V_xz      V_yz
---------------------------------------------------------------------
   1     -30.068    -2.729    32.797    23.677    -0.000    -0.000
   2     -30.068    -2.729    32.798   -23.677     0.000    -0.000
   3      10.940   -43.738    32.798    -0.000    -0.000     0.000
   4       0.835     0.835    -1.670     0.000    -0.000     0.000
   5      10.940   -43.738    32.798    -0.000    -0.000    -0.000
   6       0.835     0.835    -1.670     0.000    -0.000     0.000
   7     -30.068    -2.729    32.798   -23.677     0.000    -0.000
   8       0.835     0.835    -1.670     0.000     0.000    -0.000
   9     -30.068    -2.729    32.797    23.677     0.000     0.000
  10       0.835     0.835    -1.670     0.000     0.000    -0.000
  11     -57.073   -55.372   112.445     1.473     0.000     0.000
  12     -54.522   -57.923   112.445     0.000     0.000     0.000
  13     -54.522   -57.923   112.445     0.000     0.000    -0.000
  14     -57.073   -55.372   112.445    -1.473     0.000    -0.000
  15     -57.073   -55.372   112.445     1.473     0.000     0.000
  16     -57.073   -55.372   112.445    -1.473    -0.000     0.000
```

For an error bar it is repeated in LAK, on a 6×6×6 mesh of k-points. Its settings, its last cycles and its gradients are:

```
ENCUT = 600
LASPH = True
EDIFF = 3.2e-06
ISMEAR = 0
SIGMA = 0.1
METAGGA = LAK
LEFG = True

       N       E                     dE             d eps       ncg     rms          rms(c)
DAV:  11     0.318930289646E+03    0.58127E-04   -0.48333E-06  4504   0.314E-02    0.197E-03
DAV:  12     0.318930356791E+03    0.67145E-04   -0.39979E-06  4648   0.391E-02    0.173E-03
DAV:  13     0.318930356826E+03    0.35328E-07   -0.21380E-06  4480   0.262E-02
   1 F= 0.31893036E+03 E0= 0.31895140E+03  d E =-.420826E-01

Electric field gradients (V/A^2)
---------------------------------------------------------------------
 ion       V_xx      V_yy      V_zz      V_xy      V_xz      V_yz
---------------------------------------------------------------------
   1     -32.572    -1.909    34.481    26.556    -0.000    -0.000
   2     -32.572    -1.909    34.481   -26.555     0.000    -0.000
   3      13.423   -47.904    34.481    -0.000    -0.000     0.000
   4       5.791     5.791   -11.582     0.000    -0.000    -0.000
   5      13.423   -47.904    34.481    -0.000    -0.000    -0.000
   6       5.791     5.791   -11.582     0.000    -0.000    -0.000
   7     -32.572    -1.909    34.481   -26.555     0.000    -0.000
   8       5.791     5.791   -11.582     0.000     0.000     0.000
   9     -32.572    -1.909    34.481    26.556     0.000     0.000
  10       5.791     5.791   -11.582     0.000     0.000     0.000
  11     -51.977   -51.786   103.763     0.165    -0.000     0.000
  12     -51.691   -52.072   103.763     0.000     0.000     0.000
  13     -51.691   -52.072   103.763     0.000    -0.000     0.000
  14     -51.977   -51.786   103.763    -0.165     0.000    -0.000
  15     -51.977   -51.786   103.763     0.165     0.000     0.000
  16     -51.977   -51.786   103.763    -0.165     0.000     0.000
```

At Sn1, atom 11 of the table, the tensor's principal values are -54.52, -57.92 and 112.45 V/Å². As 1 V/Å² is 10²⁰ V/m², Vzz = 11.245×10²¹ V/m², and η = |-5.452 − (-5.792)|/11.245 = 0.03. At Sn1 the Mössbauer line splits by (e|QVzz|/2)√(1 + η²/3) c/Eγ = (132×10⁻³¹ × 11.245×10²¹/2) × 1.000 × c/(23.87×10³) = 0.93 mm/s.

| Site | Atoms | Vzz (10²¹ V/m²) | η |
| --- | --- | --- | --- |
| Y1 | 6 | -4.374 ± 0.417 | 0.50 ± 0.06 |
| Y2 | 4 | -0.167 ± 0.991 | 0.00 ± <0.01 |
| Sn1 | 6 | +11.245 ± 0.868 | 0.03 ± 0.03 |

| Site | Nucleus | Quadrupole splitting (mm/s) |
| --- | --- | --- |
| Sn1 | ¹¹⁹Sn | 0.93 ± 0.07 |

## Y, a competing phase

Within 0.02 Å its space group is P63/mmc, and its cell of 2 atoms has these vectors in Å, which fix x, y and z: a₁ = (3.6736, 0.0000, 0.0000); a₂ = (-1.8368, 3.1814, 0.0000); a₃ = (0.0000, 0.0000, 5.6671). Each atom's number in VASP's tables for this cell (a supercell has its own), its site and its fractional coordinates are:

```
  1 Y1    0.33333 0.66667 0.25000
  2 Y1    0.66667 0.33333 0.75000
```

| Site | Atoms in the cell | Neighbours (within 1.2 times either atom's nearest, as they are or scaled by covalent radii, with no atom but hydrogen between; a cation among anions lists only those) |
| --- | --- | --- |
| Y1 | 2 | 12 Y at 3.54–3.67 Å |

The main run is in r²SCAN, on a 13×13×7 mesh of k-points. Its settings, its last cycles and its gradients are:

```
ENCUT = 600
LASPH = True
EDIFF = 4e-07
ISMEAR = 0
SIGMA = 0.1
METAGGA = R2SCAN
LEFG = True

       N       E                     dE             d eps       ncg     rms          rms(c)
DAV:   5    -0.405503108804E+02   -0.14571E-04   -0.17440E-04  4248   0.979E-02    0.151E-01
DAV:   6    -0.405503068750E+02    0.40054E-05   -0.88213E-06  4016   0.224E-02    0.200E-02
DAV:   7    -0.405503072401E+02   -0.36507E-06   -0.35671E-07  2612   0.465E-03
   1 F= -.40550307E+02 E0= -.40540197E+02  d E =-.202200E-01

Electric field gradients (V/A^2)
---------------------------------------------------------------------
 ion       V_xx      V_yy      V_zz      V_xy      V_xz      V_yz
---------------------------------------------------------------------
   1     -20.400   -20.400    40.800     0.000    -0.000    -0.000
   2     -20.400   -20.400    40.800     0.000     0.000     0.000
```

For an error bar it is repeated in LAK, on a 13×13×7 mesh of k-points. Its settings, its last cycles and its gradients are:

```
ENCUT = 600
LASPH = True
EDIFF = 4e-07
ISMEAR = 0
SIGMA = 0.1
METAGGA = LAK
LEFG = True

       N       E                     dE             d eps       ncg     rms          rms(c)
DAV:  12     0.328208145845E+02   -0.44861E-05   -0.34174E-08  1908   0.112E-03    0.291E-04
DAV:  13     0.328208137050E+02   -0.87952E-06   -0.11704E-08  1880   0.615E-04    0.208E-04
DAV:  14     0.328208138043E+02    0.99301E-07   -0.42056E-09  1840   0.290E-04
   1 F= 0.32820814E+02 E0= 0.32830446E+02  d E =-.192650E-01

Electric field gradients (V/A^2)
---------------------------------------------------------------------
 ion       V_xx      V_yy      V_zz      V_xy      V_xz      V_yz
---------------------------------------------------------------------
   1     -22.159   -22.159    44.318     0.000    -0.000    -0.000
   2     -22.159   -22.159    44.318     0.000     0.000     0.000
```

At Y1, atom 1 of the table, the tensor's principal values are -20.40, -20.40 and 40.80 V/Å². As 1 V/Å² is 10²⁰ V/m², Vzz = 4.080×10²¹ V/m², and η = |-2.040 − (-2.040)|/4.080 = 0.00.

| Site | Atoms | Vzz (10²¹ V/m²) | η |
| --- | --- | --- | --- |
| Y1 | 2 | +4.080 ± 0.352 | 0.00 ± <0.01 |

## YZn, a competing phase

Within 0.02 Å its space group is Pm-3m, and its cell of 2 atoms has these vectors in Å, which fix x, y and z: a₁ = (3.5542, 0.0000, 0.0000); a₂ = (0.0000, 3.5542, 0.0000); a₃ = (0.0000, 0.0000, 3.5542). Each atom's number in VASP's tables for this cell (a supercell has its own), its site and its fractional coordinates are:

```
  1 Zn1   0.50000 0.50000 0.50000
  2 Y1    0.00000 0.00000 0.00000
```

| Site | Atoms in the cell | Neighbours (within 1.2 times either atom's nearest, as they are or scaled by covalent radii, with no atom but hydrogen between; a cation among anions lists only those) |
| --- | --- | --- |
| Zn1 | 1 | 8 Y at 3.08 Å; 6 Zn at 3.55 Å |
| Y1 | 1 | 8 Zn at 3.08 Å; 6 Y at 3.55 Å |

The main run is in r²SCAN, on a 12×12×12 mesh of k-points. Its settings, its last cycles and its gradients are:

```
ENCUT = 600
LASPH = True
EDIFF = 4e-07
ISMEAR = 0
SIGMA = 0.1
METAGGA = R2SCAN
LEFG = True

       N       E                     dE             d eps       ncg     rms          rms(c)
DAV:   7    -0.299929684688E+02   -0.35314E-05   -0.14652E-05  5504   0.271E-02    0.563E-02
DAV:   8    -0.299929726066E+02   -0.41378E-05   -0.19630E-06  5880   0.169E-02    0.930E-03
DAV:   9    -0.299929724882E+02    0.11839E-06   -0.73203E-08  3328   0.315E-03
   1 F= -.29992972E+02 E0= -.29989049E+02  d E =-.784608E-02

Electric field gradients (V/A^2)
---------------------------------------------------------------------
 ion       V_xx      V_yy      V_zz      V_xy      V_xz      V_yz
---------------------------------------------------------------------
   1      -0.000    -0.000     0.000    -0.000    -0.000    -0.000
   2      -0.000    -0.000     0.000     0.000    -0.000    -0.000
```

For an error bar it is repeated in LAK, on a 12×12×12 mesh of k-points. Its settings, its last cycles and its gradients are:

```
ENCUT = 600
LASPH = True
EDIFF = 4e-07
ISMEAR = 0
SIGMA = 0.1
METAGGA = LAK
LEFG = True

       N       E                     dE             d eps       ncg     rms          rms(c)
DAV:  12     0.303209032458E+02   -0.41040E-06   -0.12060E-08  3032   0.182E-03    0.224E-04
DAV:  13     0.303209041882E+02    0.94238E-06   -0.13682E-08  2872   0.291E-03    0.246E-04
DAV:  14     0.303209045380E+02    0.34974E-06   -0.49365E-09  2832   0.135E-03
   1 F= 0.30320905E+02 E0= 0.30324288E+02  d E =-.676733E-02

Electric field gradients (V/A^2)
---------------------------------------------------------------------
 ion       V_xx      V_yy      V_zz      V_xy      V_xz      V_yz
---------------------------------------------------------------------
   1       0.000    -0.000     0.000    -0.000    -0.000     0.000
   2       0.000     0.000    -0.000    -0.000    -0.000    -0.000
```

Every gradient is under 0.005×10²¹ V/m², which is the numerical noise.

| Site | Atoms | Vzz (10²¹ V/m²) | η |
| --- | --- | --- | --- |
| Zn1 | 1 | +0.000 ± <0.001 | none |
| Y1 | 1 | +0.000 ± <0.001 | none |

## Mössbauer parameters from our DFT code

A Mössbauer spectrum senses three things at a nucleus. The electrons' density there moves the centre of the lines, which is the isomer shift. An electric field gradient splits them through the nucleus's quadrupole moment, and a magnetic field splits them through its magnetic moment.

The VASP runs don't give the electrons' total density at a nucleus, so a second plane-wave program, our DFT code, was given the same cell and atomic positions for F2-3, F2-1, Y5Sn3 and YZn. It was set to use r²SCAN and HSE06, a cutoff of 500 eV, Gaussian smearing and no spin–orbit coupling, with the atoms held still. Its PAW datasets are its own defaults, not VASP's. It was given no Hubbard U. HSE06 wasn't run for F2-3, F2-1 and Y5Sn3, as this study leaves it out for a phase that is taken as a metal and has more than 12 atoms in its cell.

Our DFT code returns values at every nucleus. Those at Zn and Sn, which this study treats as Mössbauer elements, are listed below, rounded and with the atoms numbered as in VASP's tables. The column 'density' is the electrons' density at the nucleus in e/Å³. The last six columns are the Cartesian components of the electric field gradient in 10²¹ V/m².

```
F2-3, r²SCAN, 4×3×3 k-points, smearing of 0.1 eV
warnings on these values: symmetry_narrowed_by_mesh, gradients_without_spin_orbit
atom site       density       xx       yy       zz       xy       xz       yz
   1 Zn1     166479.114   -0.717    4.479   -3.762   -0.006    0.421    0.007
   2 Zn2     166480.605   -3.221    0.973    2.248    0.021   -1.893   -0.012
  27 Sn1    1235562.507   -5.851   -2.367    8.218   -0.353   -0.205    1.189
  28 Sn2    1235562.568    8.507   -2.510   -5.997    0.267   -0.729    0.149
  29 Sn3    1235561.744    7.282   -2.039   -5.243   -1.767   -0.372    0.393
  30 Sn4    1235561.812   -6.021   -1.443    7.465   -0.607    0.555   -1.452
  31 Sn4    1235561.804   -6.025   -1.440    7.465    0.595    0.554    1.461
  32 Sn3    1235561.740    7.271   -2.054   -5.218    1.784   -0.386   -0.401
  33 Sn2    1235562.549    8.471   -2.498   -5.973   -0.261   -0.712   -0.149
  34 Sn1    1235562.507   -5.850   -2.383    8.233    0.348   -0.221   -1.188
```

```
F2-1, r²SCAN, 4×3×3 k-points, smearing of 0.1 eV
warnings on these values: symmetry_narrowed_by_mesh, gradients_without_spin_orbit
atom site       density       xx       yy       zz       xy       xz       yz
   1 Zn1     166480.957   -3.214    0.488    2.726    0.021   -2.080   -0.014
   2 Zn2     166478.990   -0.916    4.622   -3.706   -0.007    0.354    0.007
  27 Sn1    1235561.804   -6.011   -1.414    7.425    0.613    0.545    1.505
  28 Sn2    1235561.737    7.266   -2.092   -5.173    1.800   -0.377   -0.366
  29 Sn3    1235562.594    8.528   -2.587   -5.941   -0.235   -0.786   -0.176
  30 Sn4    1235562.500   -5.900   -2.338    8.238    0.379   -0.211   -1.184
  31 Sn4    1235562.500   -5.900   -2.322    8.222   -0.384   -0.196    1.185
  32 Sn3    1235562.614    8.564   -2.600   -5.964    0.241   -0.804    0.175
  33 Sn2    1235561.742    7.277   -2.078   -5.199   -1.782   -0.364    0.359
  34 Sn1    1235561.811   -6.007   -1.418    7.425   -0.625    0.547   -1.496
```

```
Y5Sn3, r²SCAN, 5×4×4 k-points, smearing of 0.1 eV
warnings on these values: gradients_without_spin_orbit
atom site       density       xx       yy       zz       xy       xz       yz
  11 Sn1    1235564.772   -5.639   -5.463   11.102    0.152    0.000    0.000
  12 Sn1    1235564.772   -5.376   -5.726   11.102    0.000    0.000    0.000
  13 Sn1    1235564.772   -5.376   -5.726   11.102    0.000    0.000    0.000
  14 Sn1    1235564.772   -5.639   -5.463   11.102   -0.152    0.000    0.000
  15 Sn1    1235564.772   -5.639   -5.463   11.102    0.152    0.000    0.000
  16 Sn1    1235564.772   -5.639   -5.463   11.102   -0.152    0.000    0.000
```

```
YZn, r²SCAN, 9×9×9 k-points, smearing of 0.1 eV
warnings on these values: gradients_without_spin_orbit
atom site       density       xx       yy       zz       xy       xz       yz
   1 Zn1     166474.631    0.000    0.000    0.000    0.000    0.000    0.000

YZn, HSE06, 9×9×9 k-points, smearing of 0.1 eV
warnings on these values: gradients_without_spin_orbit, filled_band_counts_differ_across_k_points
atom site       density       xx       yy       zz       xy       xz       yz
   1 Zn1     166431.449    0.000    0.000    0.000    0.000    0.000    0.000
```

The warning gradients_without_spin_orbit means that spin–orbit coupling, which was left out, can change the field gradients at and near heavy atoms. The warning filled_band_counts_differ_across_k_points means that more bands are filled at some k-points than at others, as in a metal. The warning symmetry_narrowed_by_mesh means that the k-mesh has less symmetry than the crystal and the electrons take the mesh's, so like atoms can differ and a gradient can gain parts that the crystal's symmetry forbids.

Where a site has several atoms, its value is their mean. Where r²SCAN gives a and HSE06 gives b, the result is (a + b)/2 ± |a − b|/2. That ± shows how much the choice of functional matters. It leaves out any error that both runs share, such as from the structure or from the atoms' vibrations. A value that rests on one functional names it and has no ±, which doesn't make it more certain.

The isomer shift between two sites of one isotope is δ = α Δρ, where Δρ is the difference between the electrons' densities at their nuclei. The factor α depends on how the nucleus's size changes when it is excited, and can have either sign. These runs don't give α, so no shift is stated in mm/s, and whether a spectrometer would resolve two sites is left open. The ratios between one element's differences in density are still those between its differences in isomer shift. A measured line also moves with the atoms' vibrations (the second-order Doppler shift), which isn't included.

Nearly all of the density at a nucleus comes from the innermost shells, which bonding hardly changes, and its total depends on the functional. So a difference is only taken within one functional, from a calculated site that serves as the element's zero. The zero for Zn is Zn1 of YZn. There r²SCAN's total minus HSE06's is 166474.631 − 166431.449 = +43.182 e/Å³. The zero for Sn is Sn1 of Y5Sn3.

| Phase | Site | Atoms | r²SCAN | HSE06 | Density difference Δρ (e/Å³) |
| --- | --- | --- | --- | --- | --- |
| F2-3 | Zn1 | 1 | 166479.114 − 166474.631 = +4.483 | none | +4.48 (r²SCAN) |
| F2-3 | Zn2 | 1 | 166480.605 − 166474.631 = +5.974 | none | +5.97 (r²SCAN) |
| F2-1 | Zn1 | 1 | 166480.957 − 166474.631 = +6.326 | none | +6.33 (r²SCAN) |
| F2-1 | Zn2 | 1 | 166478.990 − 166474.631 = +4.359 | none | +4.36 (r²SCAN) |
| YZn | Zn1 | 1 | 166474.631 − 166474.631 = +0.000 | 166431.449 − 166431.449 = +0.000 | 0 (by definition) |
| F2-3 | Sn1 | 2 | 1235562.507 − 1235564.772 = -2.265 | none | -2.27 (r²SCAN) |
| F2-3 | Sn2 | 2 | 1235562.559 − 1235564.772 = -2.213 | none | -2.21 (r²SCAN) |
| F2-3 | Sn3 | 2 | 1235561.742 − 1235564.772 = -3.030 | none | -3.03 (r²SCAN) |
| F2-3 | Sn4 | 2 | 1235561.808 − 1235564.772 = -2.964 | none | -2.96 (r²SCAN) |
| F2-1 | Sn1 | 2 | 1235561.808 − 1235564.772 = -2.964 | none | -2.96 (r²SCAN) |
| F2-1 | Sn2 | 2 | 1235561.740 − 1235564.772 = -3.032 | none | -3.03 (r²SCAN) |
| F2-1 | Sn3 | 2 | 1235562.604 − 1235564.772 = -2.168 | none | -2.17 (r²SCAN) |
| F2-1 | Sn4 | 2 | 1235562.500 − 1235564.772 = -2.272 | none | -2.27 (r²SCAN) |
| Y5Sn3 | Sn1 | 6 | 1235564.772 − 1235564.772 = +0.000 | none | 0 (by definition) |

Between F2-3 and a competing phase, the two sites of Zn in the table that an isomer shift would separate least are Zn1 of F2-3 and Zn1 of YZn. Their difference is 166479.114 − 166474.631 = +4.483 e/Å³ in r²SCAN. Between F2-1 and a competing phase, the two sites of Zn in the table that an isomer shift would separate least are Zn2 of F2-1 and Zn1 of YZn. Their difference is 166478.990 − 166474.631 = +4.359 e/Å³ in r²SCAN.

Among the sites of Sn in F2-3, Sn2 and Sn3 lie farthest apart in density, and so in isomer shift. Their difference is 1235562.559 − 1235561.742 = +0.817 e/Å³ in r²SCAN. Between F2-3 and a competing phase, the two sites of Sn in the table that an isomer shift would separate least are Sn2 of F2-3 and Sn1 of Y5Sn3. Their difference is 1235562.559 − 1235564.772 = -2.213 e/Å³ in r²SCAN. Among the sites of Sn in F2-1, Sn2 and Sn3 lie farthest apart in density, and so in isomer shift. Their difference is 1235561.740 − 1235562.604 = -0.864 e/Å³ in r²SCAN. Between F2-1 and a competing phase, the two sites of Sn in the table that an isomer shift would separate least are Sn3 of F2-1 and Sn1 of Y5Sn3. Their difference is 1235562.604 − 1235564.772 = -2.168 e/Å³ in r²SCAN.

The field gradient sets the quadrupole splitting, and our DFT code's is a second program's value to set beside VASP's. Each atom's tensor above is diagonalised by itself, and the site's eigenvalues are named so that |Vzz| ≥ |Vyy| ≥ |Vxx|. The asymmetry is η = (Vxx − Vyy)/Vzz. It is left out where |Vzz| is under 0.05 × 10²¹ V/m², since it is then a ratio of two nearly vanishing numbers. The eigenvalues are in 10²¹ V/m².

| Phase | Site | Functional | Vxx | Vyy | Vzz | η |
| --- | --- | --- | --- | --- | --- | --- |
| F2-3 | Zn1 | r²SCAN | -0.660 | -3.819 | +4.479 | (-0.660 − (-3.819))/4.479 = 0.705 |
| F2-3 | Zn2 | r²SCAN | +0.973 | +2.839 | -3.812 | (0.973 − 2.839)/(-3.812) = 0.490 |
| F2-1 | Zn1 | r²SCAN | +0.488 | +3.382 | -3.870 | (0.488 − 3.382)/(-3.870) = 0.748 |
| F2-1 | Zn2 | r²SCAN | -0.872 | -3.750 | +4.622 | (-0.872 − (-3.750))/4.622 = 0.623 |
| YZn | Zn1 | r²SCAN | +0.000 | +0.000 | +0.000 | none |
| YZn | Zn1 | HSE06 | +0.000 | +0.000 | +0.000 | none |
| F2-3 | Sn1 | r²SCAN | -2.475 | -5.886 | +8.362 | (-2.475 − (-5.886))/8.362 = 0.408 |
| F2-3 | Sn2 | r²SCAN | -2.503 | -6.028 | +8.531 | (-2.503 − (-6.028))/8.531 = 0.413 |
| F2-3 | Sn3 | r²SCAN | -2.338 | -5.281 | +7.619 | (-2.338 − (-5.281))/7.619 = 0.386 |
| F2-3 | Sn4 | r²SCAN | -1.616 | -6.111 | +7.727 | (-1.616 − (-6.111))/7.727 = 0.582 |
| F2-1 | Sn1 | r²SCAN | -1.603 | -6.100 | +7.703 | (-1.603 − (-6.100))/7.703 = 0.584 |
| F2-1 | Sn2 | r²SCAN | -2.386 | -5.230 | +7.617 | (-2.386 − (-5.230))/7.617 = 0.373 |
| F2-1 | Sn3 | r²SCAN | -2.588 | -6.006 | +8.594 | (-2.588 − (-6.006))/8.594 = 0.398 |
| F2-1 | Sn4 | r²SCAN | -2.425 | -5.941 | +8.365 | (-2.425 − (-5.941))/8.365 = 0.420 |
| Y5Sn3 | Sn1 | r²SCAN | -5.376 | -5.726 | +11.102 | (-5.376 − (-5.726))/11.102 = 0.032 |

Taken together, the runs give these gradients.

| Phase | Site | Atoms | Vzz (10²¹ V/m²) | η |
| --- | --- | --- | --- | --- |
| F2-3 | Zn1 | 1 | +4.48 (r²SCAN) | 0.70 (r²SCAN) |
| F2-3 | Zn2 | 1 | -3.81 (r²SCAN) | 0.49 (r²SCAN) |
| F2-1 | Zn1 | 1 | -3.87 (r²SCAN) | 0.75 (r²SCAN) |
| F2-1 | Zn2 | 1 | +4.62 (r²SCAN) | 0.62 (r²SCAN) |
| YZn | Zn1 | 1 | +0.00 ± <0.01 | none |
| F2-3 | Sn1 | 2 | +8.36 (r²SCAN) | 0.41 (r²SCAN) |
| F2-3 | Sn2 | 2 | +8.53 (r²SCAN) | 0.41 (r²SCAN) |
| F2-3 | Sn3 | 2 | +7.62 (r²SCAN) | 0.39 (r²SCAN) |
| F2-3 | Sn4 | 2 | +7.73 (r²SCAN) | 0.58 (r²SCAN) |
| F2-1 | Sn1 | 2 | +7.70 (r²SCAN) | 0.58 (r²SCAN) |
| F2-1 | Sn2 | 2 | +7.62 (r²SCAN) | 0.37 (r²SCAN) |
| F2-1 | Sn3 | 2 | +8.59 (r²SCAN) | 0.40 (r²SCAN) |
| F2-1 | Sn4 | 2 | +8.37 (r²SCAN) | 0.42 (r²SCAN) |
| Y5Sn3 | Sn1 | 6 | +11.10 (r²SCAN) | 0.03 (r²SCAN) |

The DFT code runs printed above had no spin, so they give no magnetic field at a nucleus.

## Pictures

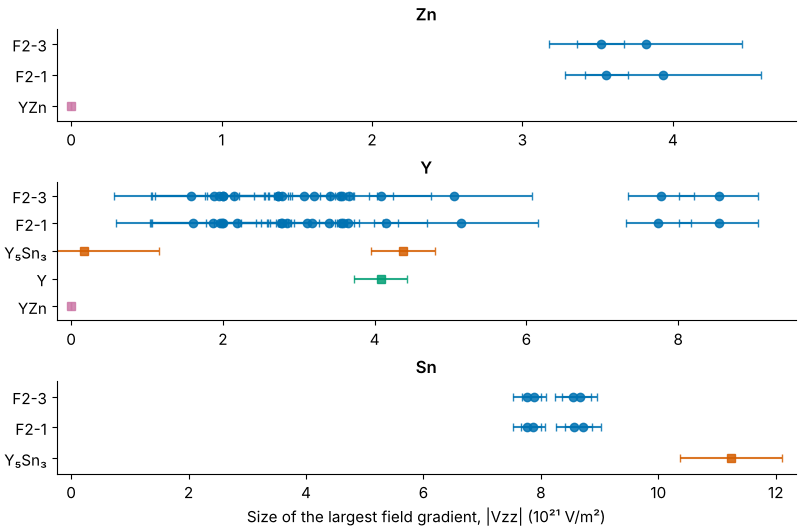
The size of the largest principal field gradient, |Vzz|, at each site of Y12ZnSn4 (F2), as circles, and of its competing phases, as squares, in VASP's r²SCAN. A bar is the change to LAK. Each element has its own scale.

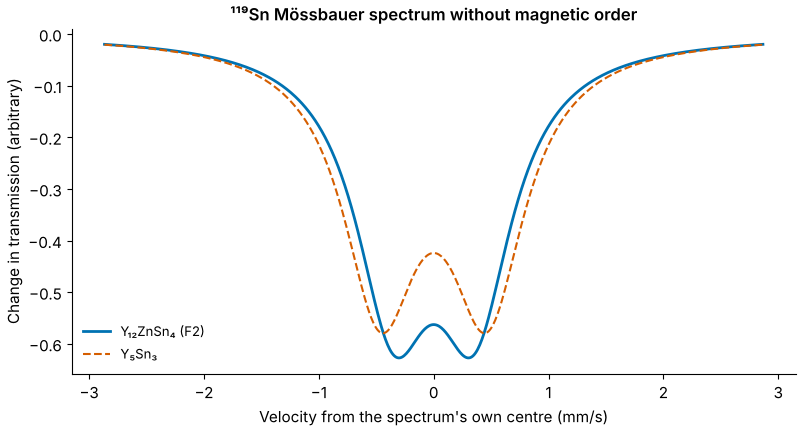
The ¹¹⁹Sn Mössbauer spectrum of a powder with no static magnetic field, from VASP's gradients in r²SCAN. Lines are drawn 0.8 mm/s wide. Isomer shifts aren't drawn, so every site is centred on zero.

Each is the whole time from the start to the converged result. Like runs can differ several times over from one machine to another.

```
Our DFT code, r²SCAN, densities at the nuclei, Y12ZnSn4 (F2-3), 34 atoms, 500 eV, 4×3×3 k-points: 1.2 min on 16 virtual CPU cores (Intel(R) Xeon(R) Processor)
Our DFT code, r²SCAN, densities at the nuclei, Y12ZnSn4 (F2-1), 34 atoms, 500 eV, 4×3×3 k-points: 2.4 min on 16 virtual CPU cores (Intel(R) Xeon(R) Processor @ 2.50GHz)
Our DFT code, r²SCAN, densities at the nuclei, Y5Sn3, 16 atoms, 500 eV, 5×4×4 k-points: 0.13 min on 16 virtual CPU cores (Intel(R) Xeon(R) Processor)
Our DFT code, r²SCAN, densities at the nuclei, YZn, 2 atoms, 500 eV, 9×9×9 k-points: 0.02 min on 16 virtual CPU cores (Intel(R) Xeon(R) Processor)
Our DFT code, HSE06, densities at the nuclei, YZn, 2 atoms, 500 eV, 9×9×9 k-points: 0.23 min on 16 virtual CPU cores (Intel(R) Xeon(R) Processor)
```

## Warnings and later runs

These are from the report's output for this calculation, and apply here too.

Warning: VASP freezes the atoms' inner shells, so their response is missing from its field gradients, and from their ±. In tests with a second program, our DFT code, freezing them usually left the gradients too small at Zn and Sn, often by more than such a ±. Any quadrupole coupling, splitting or resonance there would share that error.

Further known sources of error: the PAW files or their frozen cores.
